# Piezoelectricity, polarisation and second harmonics: Si3SnHgSe9, polymorph S58

The nominal charges in Si3SnHgSe9 are Si +4, Sn +4, Hg +2 and Se -2.

The state of this polymorph that was run is S64.

## Strained cells

The point group 1 has no inversion centre, so a strain can polarise the crystal. The relaxed cell was strained in each of the six ways, in both senses, with the atoms held at their fractional places. Each cell gave its polarisation as a Berry phase, its stress and its forces, in r²SCAN+rVV10 in our DFT code, on a mesh of 6×6×2 k-points. Shears are engineering strains, and a positive stress is a tension. The phases are along the cell's three vectors, in cycles, and only their changes mean anything. For each cell our DFT code printed the axis, the mesh, and the electronic, ionic and total phases, and returned the stress in GPa, as xx, yy, zz, yz, xz and xy, and the forces in eV/Å:

```
strain xx +1%
b1 6×6×2 0.98360232 187.07642422 188.06002654
b2 6×6×2 0.64026878 183.89344158 184.53371037
b3 6×6×2 -0.19316991 190.19446260 190.00129269
stress 1.3349 0.3617 0.1834 0.0127 0.0418 -0.0211
Si1 0.12725 0.01095 0.04640
Si2 0.08656 0.01601 -0.09451
Si3 0.06711 0.01288 0.10839
Si4 0.13693 0.00193 -0.02765
Si5 -0.11355 -0.04752 -0.07767
Si6 -0.08351 0.05287 0.04401
Se1 -0.15607 0.03114 0.07009
Se2 -0.10694 -0.02671 0.06081
Se3 0.07624 0.01343 0.04491
Se4 0.05482 0.03639 -0.01435
Se5 -0.23122 -0.00079 -0.03588
Se6 0.03637 -0.05034 -0.00920
Se7 0.08957 0.01870 -0.04162
Se8 -0.14271 0.02758 -0.08088
Se9 -0.10800 -0.03196 -0.05695
Se10 0.08486 -0.04810 -0.01678
Se11 0.18250 0.06558 0.07242
Se12 -0.04798 0.03381 0.00027
Se13 0.05614 0.04614 0.00552
Se14 -0.23584 0.00310 0.06086
Se15 0.05974 -0.04923 0.00781
Se16 -0.11956 -0.01386 -0.04171
Se17 0.17047 -0.01690 -0.03850
Se18 0.09590 -0.01210 0.03289
Sn1 0.08297 -0.02409 0.07412
Sn2 0.07539 -0.03221 -0.08594
Hg1 -0.06729 -0.01254 -0.00867
Hg2 -0.07015 -0.00415 0.00182

strain xx -1%
b1 6×6×2 0.98956628 187.07642422 188.06599050
b2 6×6×2 0.63396452 183.89344158 184.52740610
b3 6×6×2 -0.19157140 190.19446260 190.00289119
stress -1.4461 -0.3839 -0.1960 -0.0140 -0.0442 0.0231
Si1 -0.14833 -0.01353 -0.05238
Si2 -0.10244 -0.01721 0.10252
Si3 -0.07918 -0.01310 -0.11413
Si4 -0.15907 -0.00277 0.03208
Si5 0.12954 0.05389 0.08364
Si6 0.10049 -0.05983 -0.04933
Se1 0.17061 -0.03354 -0.07788
Se2 0.12224 0.02640 -0.06776
Se3 -0.07725 -0.01208 -0.04612
Se4 -0.05460 -0.03567 0.01428
Se5 0.25313 0.00080 0.03957
Se6 -0.03689 0.05179 0.00930
Se7 -0.09024 -0.01829 0.04119
Se8 0.15414 -0.03006 0.08758
Se9 0.12418 0.03282 0.06274
Se10 -0.09932 0.05118 0.02071
Se11 -0.19847 -0.07082 -0.08023
Se12 0.04840 -0.03462 0.00130
Se13 -0.05595 -0.04642 -0.00413
Se14 0.25840 -0.00285 -0.06515
Se15 -0.05988 0.05103 -0.00954
Se16 0.12151 0.01517 0.04400
Se17 -0.18879 0.01862 0.04189
Se18 -0.11138 0.01573 -0.03681
Sn1 -0.09793 0.02583 -0.07879
Sn2 -0.08853 0.03450 0.09435
Hg1 0.08195 0.01154 0.01006
Hg2 0.08366 0.00149 -0.00296

strain yy +1%
b1 6×6×2 0.99042780 187.07642422 188.06685203
b2 6×6×2 0.63453677 183.89344158 184.52797835
b3 6×6×2 -0.19234502 190.19446260 190.00211758
stress 0.3594 1.2399 0.2111 -0.0310 0.0133 -0.0221
Si1 -0.12231 0.01409 0.02755
Si2 -0.08543 -0.00285 -0.09355
Si3 -0.08919 -0.00984 0.08275
Si4 -0.12315 -0.01850 -0.04334
Si5 0.07569 0.01104 -0.05958
Si6 0.08916 -0.03951 0.09994
Se1 0.03747 0.11079 0.04578
Se2 0.05336 -0.14888 0.05549
Se3 0.09218 0.02067 0.08467
Se4 0.05403 0.15935 -0.02691
Se5 -0.01510 0.00357 0.00265
Se6 0.07879 -0.15883 -0.03933
Se7 0.09235 0.01849 -0.07215
Se8 0.03201 0.09652 -0.04747
Se9 0.04778 -0.14775 -0.05611
Se10 -0.04536 -0.14588 0.04453
Se11 -0.02715 0.09607 -0.01295
Se12 -0.07241 0.08432 0.02383
Se13 0.06685 0.16602 0.02251
Se14 0.00545 -0.00285 -0.00369
Se15 0.05659 -0.14685 0.03410
Se16 -0.10905 -0.05087 -0.03660
Se17 -0.00746 -0.02053 0.00486
Se18 -0.03968 0.17894 -0.04631
Sn1 -0.07289 0.03415 0.09226
Sn2 -0.07644 0.02036 -0.08780
Hg1 0.04974 -0.06133 0.00744
Hg2 0.05416 -0.05989 -0.00258

strain yy -1%
b1 6×6×2 0.98218993 187.07642422 188.05861415
b2 6×6×2 0.64001137 183.89344158 184.53345295
b3 6×6×2 -0.19240588 190.19446260 190.00205672
stress -0.3862 -1.3343 -0.2248 0.0362 -0.0137 0.0237
Si1 0.13569 -0.01719 -0.03427
Si2 0.09374 0.00101 0.10210
Si3 0.09897 0.00826 -0.08777
Si4 0.13492 0.02130 0.04820
Si5 -0.08480 -0.01513 0.06427
Si6 -0.09830 0.04776 -0.10982
Se1 -0.04394 -0.11858 -0.04960
Se2 -0.05671 0.15837 -0.06041
Se3 -0.10050 -0.01869 -0.09280
Se4 -0.05833 -0.16679 0.03041
Se5 0.01360 -0.00445 -0.00387
Se6 -0.08567 0.16982 0.04189
Se7 -0.10103 -0.01655 0.07746
Se8 -0.03811 -0.10281 0.04960
Se9 -0.05171 0.15797 0.06017
Se10 0.05088 0.15483 -0.04914
Se11 0.03205 -0.09938 0.01490
Se12 0.07915 -0.08766 -0.02332
Se13 -0.07292 -0.17712 -0.02295
Se14 -0.00542 0.00217 0.00491
Se15 -0.06166 0.15643 -0.03933
Se16 0.11786 0.05292 0.03901
Se17 0.00894 0.02143 -0.00628
Se18 0.04420 -0.19388 0.05302
Sn1 0.08114 -0.03820 -0.09701
Sn2 0.08558 -0.02234 0.09698
Hg1 -0.05542 0.06415 -0.00788
Hg2 -0.06222 0.06235 0.00155

strain zz +1%
b1 6×6×2 0.98572548 187.07642422 188.06214970
b2 6×6×2 0.63284697 183.89344158 184.52628855
b3 6×6×2 -0.19182640 190.19446260 190.00263620
stress 0.1857 0.2131 1.2969 0.0037 0.0243 0.0070
Si1 -0.00818 0.00233 -0.12841
Si2 -0.00960 -0.00100 0.15269
Si3 0.01392 -0.00762 -0.14324
Si4 0.00859 0.01055 0.12932
Si5 0.01636 0.01801 0.11837
Si6 0.00468 -0.00564 -0.11980
Se1 -0.02580 0.02201 0.05296
Se2 -0.00969 -0.03344 0.05631
Se3 0.04141 0.00843 0.06366
Se4 0.00585 0.02563 0.20690
Se5 -0.00648 0.00853 0.18212
Se6 -0.01559 -0.02579 -0.24216
Se7 0.03671 0.01070 -0.05290
Se8 -0.02934 0.03577 -0.07014
Se9 -0.00995 -0.03377 -0.04412
Se10 -0.01222 -0.04129 -0.01723
Se11 0.01227 0.02141 0.02574
Se12 -0.00761 0.01215 0.22868
Se13 0.01118 0.00023 -0.17690
Se14 -0.01649 -0.00573 0.24277
Se15 0.01535 -0.01723 -0.21674
Se16 -0.03215 -0.00961 -0.01571
Se17 0.01411 -0.02167 -0.23987
Se18 -0.00155 0.02630 0.02307
Sn1 -0.01040 -0.01580 -0.17456
Sn2 -0.00393 0.02198 0.16406
Hg1 0.00927 0.00133 0.00551
Hg2 0.00928 -0.00677 -0.01037

strain zz -1%
b1 6×6×2 0.98702683 187.07642422 188.06345105
b2 6×6×2 0.64163404 183.89344158 184.53507562
b3 6×6×2 -0.19293781 190.19446260 190.00152479
stress -0.1935 -0.2228 -1.4235 -0.0054 -0.0262 -0.0099
Si1 0.00967 -0.00311 0.14928
Si2 0.01043 -0.00101 -0.17780
Si3 -0.01446 0.00930 0.17042
Si4 -0.00908 -0.01261 -0.15181
Si5 -0.01824 -0.01937 -0.14225
Si6 -0.00471 0.00310 0.14155
Se1 0.02503 -0.02281 -0.05381
Se2 0.01160 0.03359 -0.05743
Se3 -0.04323 -0.00665 -0.06437
Se4 -0.00475 -0.02592 -0.23138
Se5 0.00466 -0.01058 -0.20597
Se6 0.01905 0.02605 0.26570
Se7 -0.03776 -0.00969 0.05222
Se8 0.02842 -0.03777 0.06949
Se9 0.01133 0.03433 0.04398
Se10 0.01499 0.04269 0.02363
Se11 -0.01192 -0.02066 -0.02585
Se12 0.00678 -0.01136 -0.25046
Se13 -0.01135 0.00249 0.20021
Se14 0.01540 0.00669 -0.26528
Se15 -0.01650 0.01902 0.24014
Se16 0.03310 0.01087 0.01534
Se17 -0.01314 0.02387 0.26328
Se18 0.00328 -0.02593 -0.02886
Sn1 0.01093 0.01735 0.20174
Sn2 0.00522 -0.02432 -0.18691
Hg1 -0.01202 -0.00320 -0.01199
Hg2 -0.01275 0.00565 0.01718

strain yz +2%
b1 6×6×2 0.99165197 187.07642422 188.06807619
b2 6×6×2 0.63363397 183.89344158 184.52707555
b3 6×6×2 -0.19440473 190.19446260 190.00005787
stress 0.0208 -0.0788 -0.0040 0.6187 0.0274 0.0319
Si1 0.02106 0.07543 -0.01853
Si2 -0.00147 -0.15572 0.01168
Si3 -0.02704 0.13614 -0.03222
Si4 0.01917 -0.08761 0.03997
Si5 -0.04406 -0.14010 0.02929
Si6 0.04291 0.20764 0.02507
Se1 0.01957 0.09626 0.06823
Se2 -0.04538 0.12782 -0.09397
Se3 0.00399 0.19680 0.01733
Se4 -0.03162 -0.01914 0.12692
Se5 -0.00221 0.02898 0.03247
Se6 0.04943 -0.13301 -0.08650
Se7 -0.02579 -0.16174 0.03008
Se8 -0.04498 -0.10970 0.09119
Se9 0.03977 -0.11657 -0.08771
Se10 0.02886 0.12973 -0.12514
Se11 0.07113 -0.01771 0.02249
Se12 -0.05080 0.09428 0.05046
Se13 0.02793 0.00487 0.04317
Se14 0.00522 0.03173 -0.01820
Se15 -0.03444 0.02397 -0.10328
Se16 -0.11701 -0.07193 -0.07209
Se17 0.00735 -0.02522 -0.05033
Se18 0.01928 -0.11087 0.06922
Sn1 0.02611 0.15702 -0.04604
Sn2 0.01027 -0.14910 0.03812
Hg1 0.05037 -0.03912 0.01949
Hg2 -0.01762 0.02684 0.01881

strain yz -2%
b1 6×6×2 0.98109758 187.07642422 188.05752180
b2 6×6×2 0.64075503 183.89344158 184.53419661
b3 6×6×2 -0.19029557 190.19446260 190.00416703
stress -0.0324 0.0553 -0.0219 -0.6156 -0.0275 -0.0350
Si1 -0.01428 -0.07387 0.01717
Si2 0.00996 0.15575 -0.00514
Si3 0.03490 -0.13823 0.03119
Si4 -0.01547 0.08469 -0.03926
Si5 0.03993 0.13261 -0.02847
Si6 -0.05244 -0.20723 -0.03102
Se1 -0.02740 -0.10288 -0.07127
Se2 0.04066 -0.12029 0.08874
Se3 -0.01671 -0.19463 -0.02541
Se4 0.03100 0.01849 -0.12813
Se5 0.00126 -0.02879 -0.03255
Se6 -0.05345 0.13450 0.09041
Se7 0.01740 0.16225 -0.02527
Se8 0.03825 0.10254 -0.09050
Se9 -0.04317 0.12301 0.09050
Se10 -0.02293 -0.11947 0.12503
Se11 -0.07045 0.01730 -0.02144
Se12 0.05643 -0.09471 -0.05278
Se13 -0.02782 -0.00414 -0.04401
Se14 -0.00635 -0.03104 0.02029
Se15 0.03285 -0.02143 0.10232
Se16 0.12535 0.07706 0.07509
Se17 -0.00406 0.02616 0.05074
Se18 -0.01593 0.10301 -0.06746
Sn1 -0.01856 -0.15638 0.04350
Sn2 -0.00223 0.14646 -0.03192
Hg1 -0.05222 0.03801 -0.02323
Hg2 0.01548 -0.02873 -0.01711

strain xz +2%
b1 6×6×2 0.99118911 187.07642422 188.06761334
b2 6×6×2 0.63163397 183.89344158 184.52507556
b3 6×6×2 -0.19461150 190.19446260 189.99985109
stress 0.0749 0.0223 0.0418 0.0270 0.5516 0.0317
Si1 0.07690 0.02401 -0.01854
Si2 -0.16840 -0.04532 -0.02506
Si3 0.17966 0.00499 0.02144
Si4 -0.07221 0.02100 -0.00092
Si5 -0.14416 -0.04828 0.02318
Si6 0.10625 0.04529 0.00186
Se1 0.16662 0.02760 -0.06386
Se2 0.14080 -0.04173 -0.02603
Se3 0.09439 0.01201 0.10257
Se4 0.01418 -0.03791 0.03968
Se5 -0.02834 0.00450 -0.06799
Se6 -0.06261 0.05158 -0.01260
Se7 -0.08616 -0.01917 0.09879
Se8 -0.18345 -0.04897 -0.06410
Se9 -0.12166 0.03688 -0.03233
Se10 -0.04121 0.02902 -0.03070
Se11 0.14848 0.06705 0.06799
Se12 0.05527 -0.04583 -0.02678
Se13 -0.01480 0.02353 0.06159
Se14 0.18012 0.00221 -0.06901
Se15 -0.01619 -0.02633 0.08016
Se16 -0.09863 -0.10771 -0.08215
Se17 -0.14095 0.01619 0.06278
Se18 0.05313 0.02676 -0.02977
Sn1 0.11768 -0.00445 -0.01930
Sn2 -0.15749 0.03708 -0.02622
Hg1 -0.03459 0.01694 0.00687
Hg2 0.03736 -0.02092 0.02846

strain xz -2%
b1 6×6×2 0.98177635 187.07642422 188.05820057
b2 6×6×2 0.64275559 183.89344158 184.53619718
b3 6×6×2 -0.19014147 190.19446260 190.00432113
stress -0.0971 -0.0318 -0.0594 -0.0280 -0.5545 -0.0361
Si1 -0.07824 -0.02545 0.01624
Si2 0.15899 0.04622 0.03081
Si3 -0.19166 -0.00425 -0.02755
Si4 0.06579 -0.02310 -0.00024
Si5 0.15589 0.05346 -0.02348
Si6 -0.10469 -0.05463 -0.00339
Se1 -0.15630 -0.03056 0.05837
Se2 -0.12910 0.04274 0.02158
Se3 -0.09479 -0.01081 -0.10497
Se4 -0.01402 0.03841 -0.04200
Se5 0.02820 -0.00451 0.06910
Se6 0.06352 -0.04984 0.01382
Se7 0.08484 0.01954 -0.09825
Se8 0.19394 0.04424 0.07132
Se9 0.13156 -0.03533 0.03526
Se10 0.04275 -0.02828 0.03616
Se11 -0.16298 -0.07000 -0.07269
Se12 -0.05760 0.04454 0.02387
Se13 0.01730 -0.02239 -0.06101
Se14 -0.17273 -0.00297 0.06605
Se15 0.01636 0.02862 -0.08016
Se16 0.10120 0.11524 0.08554
Se17 0.13175 -0.01573 -0.05596
Se18 -0.05712 -0.02624 0.02700
Sn1 -0.12209 0.00602 0.01863
Sn2 0.15047 -0.03709 0.03237
Hg1 0.03643 -0.01855 -0.01356
Hg2 -0.03767 0.02069 -0.02287

strain xy +2%
b1 6×6×2 0.99057909 187.07642422 188.06700331
b2 6×6×2 0.64216232 183.89344158 184.53560390
b3 6×6×2 -0.19300254 190.19446260 190.00146006
stress -0.0740 -0.0801 0.0115 0.0334 0.0329 0.9582
Si1 0.04491 -0.25790 0.01806
Si2 0.03674 -0.17665 -0.01977
Si3 0.03084 -0.18525 -0.01672
Si4 0.00487 -0.24522 0.03324
Si5 -0.11433 0.16118 -0.05832
Si6 0.08349 0.17503 0.02621
Se1 0.09430 0.05099 0.02148
Se2 -0.08986 0.09185 -0.03756
Se3 0.02524 0.23847 0.00339
Se4 0.09932 0.12141 -0.04074
Se5 -0.00891 -0.06171 -0.00518
Se6 -0.13908 0.18911 0.05251
Se7 0.02800 0.23294 -0.00641
Se8 0.09274 0.04016 -0.03484
Se9 -0.10519 0.08671 0.04009
Se10 -0.13268 -0.06290 0.03250
Se11 0.19761 -0.03463 0.06684
Se12 0.08983 -0.17514 -0.04224
Se13 0.11972 0.15104 0.02441
Se14 0.01100 -0.02776 0.00752
Se15 -0.12912 0.13942 -0.04172
Se16 -0.01651 -0.25955 -0.10360
Se17 -0.03744 0.00595 -0.00181
Se18 0.03700 -0.04231 0.03038
Sn1 -0.04361 -0.15503 0.00628
Sn2 -0.05990 -0.16504 0.02740
Hg1 -0.06817 0.08358 0.01912
Hg2 -0.05081 0.08127 -0.00051

strain xy -2%
b1 6×6×2 0.98205028 187.07642422 188.05847450
b2 6×6×2 0.63246315 183.89344158 184.52590473
b3 6×6×2 -0.19177616 190.19446260 190.00268644
stress 0.0143 0.0116 -0.0224 -0.0335 -0.0348 -0.9543
Si1 -0.02894 0.25323 -0.02744
Si2 -0.02821 0.17490 0.03005
Si3 -0.01896 0.18650 0.00945
Si4 0.00810 0.24734 -0.02591
Si5 0.10688 -0.15355 0.06437
Si6 -0.09462 -0.18570 -0.03855
Se1 -0.09935 -0.06033 -0.02595
Se2 0.08700 -0.08507 0.03209
Se3 -0.03641 -0.23684 -0.01453
Se4 -0.10495 -0.13036 0.04499
Se5 0.00816 0.06140 0.00356
Se6 0.13113 -0.17460 -0.04960
Se7 -0.04124 -0.23308 0.01556
Se8 -0.09825 -0.04863 0.03885
Se9 0.10123 -0.07940 -0.03625
Se10 0.13410 0.06879 -0.03384
Se11 -0.19512 0.02149 -0.06446
Se12 -0.07818 0.16525 0.04194
Se13 -0.12676 -0.16387 -0.02530
Se14 -0.01009 0.02791 -0.00554
Se15 0.12285 -0.12796 0.03481
Se16 0.03553 0.25716 0.11178
Se17 0.03748 -0.00290 -0.00057
Se18 -0.03553 0.04084 -0.02798
Sn1 0.05403 0.15506 -0.01412
Sn2 0.06950 0.16763 -0.01662
Hg1 0.05865 -0.07345 -0.01617
Hg2 0.04198 -0.07176 -0.00461
```

A change of one cycle is a polarisation of one electron's charge times that vector over the volume. For the strain zz the phases change by -0.00130, -0.00879, 0.00111 over 2%. Multiplying by the unstrained vectors, dividing by 761.72 Å³ and by the strain, and taking 1 e/Å² as 16.022 C/m² gives -0.037, -0.055, 0.023 C/m² along x, y and z. Here and below a 3×6 matrix has the polarisation along x, y and z as rows and the strains xx, yy, zz, yz, xz and xy as columns. With the atoms held, and averaged over the symmetry, the piezoelectric tensor e in C/m² is:

```
-0.024   0.039  -0.037   0.020   0.008   0.046
 0.041  -0.034  -0.055  -0.019  -0.031   0.031
-0.033   0.001   0.023  -0.042  -0.046  -0.013
```

Real atoms don't stay put. The strain's forces on them, Λ, shift them by Φ⁻¹Λ, where Φ is the force constants, and the Born charges turn those shifts into a polarisation. The shifts, in Å for a strain of 1, are the following for one atom of each site, along x, y and z:

| Site | xx | yy | zz | yz | xz | xy |
| --- | --- | --- | --- | --- | --- | --- |
| Si1 | -0.17 0.38 -0.44 | -1.22 0.37 -0.54 | -0.88 1.35 -0.76 | -0.14 -1.42 0.24 | -1.40 -0.07 -0.15 | 0.94 -1.35 -0.28 |
| Si2 | 0.34 0.19 0.76 | 1.60 -0.65 0.72 | 1.61 -0.88 1.98 | 0.28 2.46 -0.58 | 2.47 0.37 0.35 | 0.03 1.79 0.16 |
| Si3 | -0.86 1.02 -0.46 | -0.08 0.70 -0.59 | -0.44 1.99 -1.78 | -0.77 -2.03 0.80 | -2.37 -0.71 -0.02 | 1.32 -0.23 -0.07 |
| Si4 | 1.41 -0.48 0.29 | 0.02 -0.29 0.74 | 0.74 -1.22 0.67 | 0.71 0.84 -0.50 | 1.47 0.28 0.11 | -0.75 0.43 0.27 |
| Si5 | 1.22 0.47 -0.19 | -0.67 -0.85 -0.66 | -0.47 0.02 -1.19 | -0.15 -0.71 -0.18 | -0.81 -0.18 0.08 | 0.03 -0.83 -0.05 |
| Si6 | -0.24 0.05 0.27 | -0.35 0.11 0.78 | -0.53 -1.07 1.10 | 0.40 0.59 -0.39 | 0.58 0.04 -0.26 | -0.59 -0.67 -0.04 |
| Se1 | -1.81 1.13 -0.15 | 1.96 1.89 1.09 | 1.60 -0.60 2.83 | 0.37 3.25 -0.34 | 3.02 0.78 -0.38 | 0.23 1.79 0.25 |
| Se2 | -1.30 -0.85 0.89 | 1.74 -2.29 0.60 | 1.52 -0.69 3.11 | 0.18 3.14 -0.63 | 3.12 0.40 0.50 | -0.97 2.17 0.39 |
| Se3 | 2.00 -0.22 0.69 | 3.75 0.08 -0.35 | 2.46 -0.80 1.90 | 0.13 3.13 0.08 | 3.04 0.43 0.76 | 0.12 2.96 -0.30 |
| Se4 | 0.57 0.51 -0.40 | -0.49 1.64 -0.65 | -1.05 2.03 0.39 | -0.08 -1.68 1.02 | -1.15 -0.56 -0.05 | 1.75 -0.72 -0.06 |
| Se5 | -2.12 0.04 -0.71 | -1.18 1.16 -0.58 | -0.89 1.69 -0.57 | -0.28 -1.04 0.67 | -1.62 0.60 -0.64 | 0.83 -1.99 -0.01 |
| Se6 | 0.60 0.20 -0.16 | -1.11 -1.33 -0.58 | -0.76 1.89 -3.34 | -0.18 -1.77 -0.32 | -2.34 -0.37 0.03 | 0.36 -0.67 -0.13 |
| Se7 | 1.05 0.47 -0.41 | 1.34 1.18 -0.51 | 0.12 1.66 -2.55 | -1.00 -2.66 0.79 | -2.48 -0.74 0.98 | 0.90 1.03 -0.28 |
| Se8 | -2.85 1.95 0.12 | 0.06 2.95 -0.65 | -0.55 2.44 -2.66 | -1.06 -2.24 1.56 | -3.02 -0.96 -0.76 | 1.24 -0.02 0.28 |
| Se9 | -2.62 0.11 -1.03 | -0.31 -1.17 -0.38 | -1.09 1.39 -2.00 | -0.45 -2.05 -0.64 | -3.12 -0.47 -0.57 | 0.17 0.17 -0.43 |
| Se10 | 1.57 -0.10 -0.89 | -0.95 -2.04 0.06 | -0.53 -0.68 -1.95 | -0.20 -0.24 -0.96 | -0.44 -0.14 -0.11 | -1.00 -1.11 -0.23 |
| Se11 | 2.62 0.87 0.12 | -0.80 0.09 -1.14 | -0.49 -0.66 -0.12 | -0.16 -0.39 0.25 | -0.08 0.09 -0.05 | 0.46 -0.74 0.34 |
| Se12 | -0.39 0.10 -0.38 | -1.76 -0.18 -0.46 | -0.68 -0.68 1.40 | -0.12 -0.38 0.26 | -0.30 -0.08 -0.17 | 0.54 -1.60 -0.30 |
| Se13 | 2.05 -0.40 0.47 | 0.51 1.34 0.18 | 1.02 -1.19 -0.04 | 1.27 0.70 0.05 | 1.20 0.47 0.51 | -0.56 1.33 0.20 |
| Se14 | -0.64 -0.61 0.21 | 0.04 0.22 0.78 | 1.20 -1.29 3.23 | 0.73 1.76 -0.44 | 1.90 -0.02 -0.29 | -0.81 -0.39 0.04 |
| Se15 | 1.80 -0.55 0.89 | 0.20 -1.88 0.76 | 1.35 -1.22 -0.03 | 0.36 1.10 -0.70 | 1.80 0.30 0.48 | -1.05 1.25 0.12 |
| Se16 | -0.94 0.68 -1.19 | -0.66 -0.45 0.26 | -1.10 -1.04 1.16 | 0.25 -0.09 -0.46 | -0.11 -0.06 -0.43 | -0.25 -1.79 -0.65 |
| Se17 | 1.67 -0.76 0.27 | -0.48 -1.00 0.78 | -1.02 -1.13 -1.40 | 0.39 -0.07 -0.66 | 0.19 0.22 0.15 | -0.65 -0.42 0.31 |
| Se18 | 0.42 0.25 0.84 | -0.71 1.65 0.52 | -0.94 -0.72 1.56 | 0.07 0.08 0.32 | 0.53 0.12 -0.22 | -0.49 -0.99 0.24 |
| Sn1 | -0.90 -0.16 -0.54 | -0.46 1.82 -0.53 | -0.56 1.78 -2.77 | -0.92 -1.81 0.61 | -2.45 -0.57 -0.50 | 0.11 -0.53 -0.08 |
| Sn2 | 0.46 -0.80 0.37 | 1.51 0.86 0.18 | 1.54 -0.64 2.28 | 0.42 2.24 0.00 | 2.21 0.41 0.42 | -1.14 1.59 0.15 |
| Hg1 | -1.96 -1.42 -0.02 | -0.91 -2.59 -0.63 | -0.76 -0.84 -0.52 | 0.02 -0.81 -0.19 | 0.25 0.47 0.14 | -0.31 -0.46 -0.01 |
| Hg2 | -0.98 -2.05 0.79 | -0.59 -1.34 0.81 | -0.41 -0.89 0.09 | -0.04 0.10 0.35 | -0.12 -0.04 0.12 | -0.44 -0.01 0.18 |

They add this to e, in C/m²:

```
-0.135  -0.109   0.022  -0.040  -0.015  -0.082
-0.261  -0.116  -0.014  -0.018   0.033  -0.016
 0.056  -0.018  -0.060   0.052   0.019   0.042
```

So the whole tensor is:

```
-0.159  -0.070  -0.015  -0.020  -0.006  -0.036
-0.220  -0.150  -0.069  -0.038   0.002   0.014
 0.024  -0.016  -0.037   0.010  -0.026   0.030
```

Its largest entry has a size of 0.22 ± 0.01 C/m². Worked out again, it changes by 0.001 with every frequency raised by 0.09%, as the tests moved the first frozen mode, with its noise added in quadrature.

The same shifts lower the elastic constants by ΛᵀΦ⁻¹Λ/V, from a mean of 134.6 GPa for C₁₁, C₂₂ and C₃₃ with the atoms held to 45.6. At zero field, in GPa, they are:

```
54.0  17.9   6.0  -1.1   3.5  -2.8
17.9  49.2   6.6  -0.6   0.2   1.3
 6.0   6.6  33.8  -2.9   2.9   0.1
-1.1  -0.6  -2.9   9.5  -0.8   0.4
 3.5   0.2   2.9  -0.8   8.1  -1.1
-2.8   1.3   0.1   0.4  -1.1  18.3
```

The response to a stress is d = e C⁻¹, in pC/N:

```
-3.00  -0.30  -0.05  -2.42  -0.05  -2.35
-3.55  -1.61  -1.68  -4.81   1.97   0.61
 1.03  -0.61  -0.86   0.55  -3.11   1.63
```

Over all directions, the largest longitudinal coefficient, the charge on two faces for a force across them, is 4.4 ± 0.1 pC/N, along (-0.91, -0.41, 0.06). Worked out again, it changes by 0.04 with every frequency raised by 0.09%, as the tests moved the first frozen mode, with its noise added in quadrature; by 0.01 with the Born charges raised by the program's estimate of their error. In quadrature those give 0.04. The strained cells' mesh, cutoff and step weren't tested, and aren't in these error bars. In Kelvin's form, which doubles the shear constants, the lowest eigenvalue of the elastic constants is 14.4 GPa.

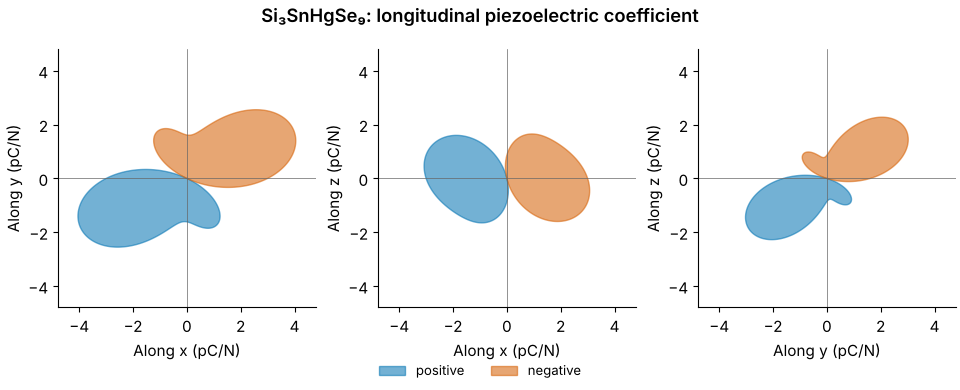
The longitudinal piezoelectric coefficient of polymorph S58 of Si3SnHgSe9 in the three Cartesian planes. The distance from the centre is its size along that direction, and the colour its sign. A plane that looks empty has almost none.

## Polarisation

The point group 1 is polar. A polarisation has a meaning only against a non-polar reference, and the nearest centrosymmetric arrangement that was found in this cell needs an atom to move by 1.96 Å, so none is given.

## Second harmonics

Third-order perturbation theory in r²SCAN gives the electrons' static second-order susceptibility, half of which is the second-harmonic tensor. In pm/V, with the harmonic's polarisation as rows and the pump's pairs xx, yy, zz, yz, xz and xy as columns, it returned the susceptibility:

```
 -7.8979  -14.9934   17.5568   -1.0878   -1.5801  -23.2972
-23.2972   15.2615   25.3435    3.0618   -1.0878  -14.9934
 -1.5801    3.0618  -14.1921   25.3435   17.5568   -1.0878
```

Halved and averaged over the symmetry, that is:

```
 -3.949   -7.497    8.778   -0.544   -0.790  -11.649
-11.649    7.631   12.672    1.531   -0.544   -7.497
 -0.790    1.531   -7.096   12.672    8.778   -0.544
```

The largest static second-harmonic coefficient is d₂₃ = 12.672 ± 0.007 pm/V, and the root mean square for a powder is 13.3. That error bar is the program's own estimate, and leaves out the cutoff and the relaxation's tolerance, which can matter more. These are the limits at long wavelength. The indices' dispersion, which decides whether the phases can be matched, isn't included.

The error bars are numerical, and rounded up. They leave out the functional's own error, which is usually the larger, and all effects of temperature.

These are this log's own runs. The modes and the unstrained crystal's tensors are from those of the earlier logs, whose wall times name their builds.

```
Our DFT code, r²SCAN+rVV10, the stress and forces of a strained cell: 28 atoms (P1 at rest), 6×6×2 k-points, 500 eV, 32 s (median of 12 runs) on one NVIDIA H100 GPU
```

## Limits

All values are at 0 K, for a single domain.
